# Thermoelectric transport: NaCr3Cl8O, polymorph F1

The bands are VASP's, in r²SCAN, with a Hubbard U where the polymorph has one.

The nominal charges in NaCr3Cl8O are Na +1, Cr +3, Cl -1 and O -2.

## Thermoelectric transport in NaCr3Cl8O (F1)

The values are those of one ordering, S1, which stands for 100% of the polymorph at 300 K. The other orderings are left out, and so is the scattering by disorder. The bands, and any rates of scattering, are those of the calculation of the carriers.

### From the bands alone

The Seebeck coefficient S is the mean entropy that a carrier takes with it, over its charge. It depends on how the time between collisions changes with energy, and not on its size, so with few carriers, all of one kind, the bands nearly settle it. Rigid bands are filled to each doping. Two simple models show how much it hangs on the scattering: one time for all carriers, and a rate in proportion to the density of states, as sound waves give. σ/τ is the conductivity for each second of that one time. A mean S is tr(σS)/tr σ, in which each direction counts by its conductivity, so off-diagonal terms can put it outside the three entries shown. The second model's rate can turn the sign of S, which is that model's doing and no prediction. Where heat excites about as many carriers as the doping gives, electrons and holes cancel in S, which then hangs on the gap and on the ratio of their times.

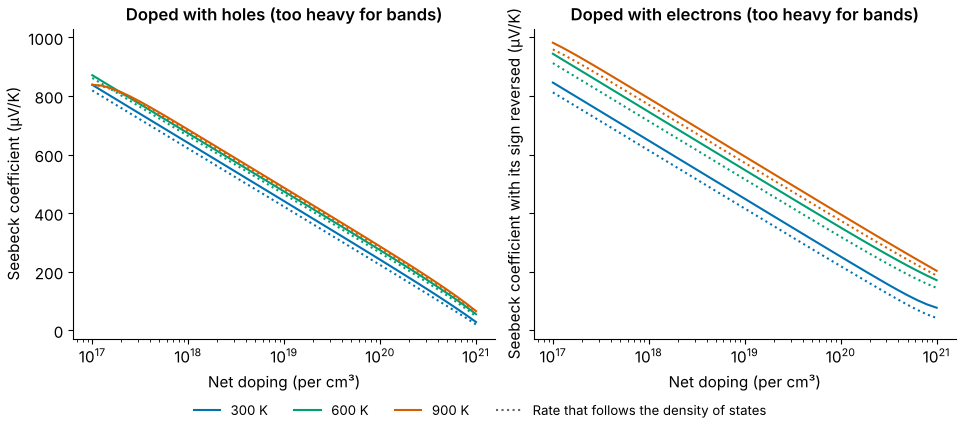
The Seebeck coefficient of NaCr3Cl8O (F1) from its bands alone, for grains side by side. Solid lines give every carrier the same time between collisions, and dotted ones a rate of scattering in proportion to the density of states. Where the carriers are too heavy for bands, the values are only formal.

With holes, which are too heavy for band transport, so that these are formal values, BoltzTraP2's sums give the following, with S in μV/K:

| T (K) | Net doping per cm³ | Fermi level into the band (eV) | S xx | S yy | S zz | Mean S | Mean S in the second model | σ/τ (S/(m s)) |
| --- | --- | --- | --- | --- | --- | --- | --- | --- |
| 300 | 10¹⁷ | −0.214 | +823 | +851 | +794 | +838 | +819 | 1.26×10¹⁴ |
| 300 | 3×10¹⁷ | −0.186 | +728 | +757 | +699 | +744 | +724 | 3.78×10¹⁴ |
| 300 | 10¹⁸ | −0.155 | +624 | +653 | +595 | +640 | +621 | 1.26×10¹⁵ |
| 300 | 3×10¹⁸ | −0.126 | +530 | +558 | +501 | +545 | +526 | 3.77×10¹⁵ |
| 300 | 10¹⁹ | −0.095 | +426 | +454 | +397 | +441 | +422 | 1.25×10¹⁶ |
| 300 | 3×10¹⁹ | −0.066 | +331 | +359 | +303 | +346 | +327 | 3.71×10¹⁶ |
| 300 | 10²⁰ | −0.033 | +226 | +254 | +201 | +241 | +223 | 1.18×10¹⁷ |
| 300 | 3×10²⁰ | 0.000 | +128 | +156 | +112 | +144 | +128 | 3.12×10¹⁷ |
| 300 | 10²¹ | +0.049 | +18 | +36 | +40 | +29 | +20 | 6.30×10¹⁷ |
| 600 | 10¹⁷ | −0.473 | +864 | +877 | +862 | +871 | +862 | 6.13×10¹³ |
| 600 | 3×10¹⁷ | −0.416 | +769 | +782 | +767 | +776 | +767 | 1.84×10¹⁴ |
| 600 | 10¹⁸ | −0.354 | +665 | +678 | +663 | +673 | +663 | 6.13×10¹⁴ |
| 600 | 3×10¹⁸ | −0.297 | +571 | +584 | +568 | +578 | +569 | 1.84×10¹⁵ |
| 600 | 10¹⁹ | −0.235 | +467 | +480 | +465 | +474 | +465 | 6.10×10¹⁵ |
| 600 | 3×10¹⁹ | −0.177 | +372 | +385 | +370 | +379 | +370 | 1.81×10¹⁶ |
| 600 | 10²⁰ | −0.113 | +267 | +279 | +266 | +274 | +265 | 5.84×10¹⁶ |
| 600 | 3×10²⁰ | −0.052 | +169 | +180 | +171 | +175 | +167 | 1.59×10¹⁷ |
| 600 | 10²¹ | +0.029 | +52 | +58 | +64 | +55 | +48 | 3.65×10¹⁷ |
| 900 | 10¹⁷ | −0.739 | +807 | +869 | +573 | +839 | +839 | 3.99×10¹³ |
| 900 | 3×10¹⁷ | −0.655 | +778 | +790 | +752 | +785 | +779 | 1.17×10¹⁴ |
| 900 | 10¹⁸ | −0.561 | +681 | +688 | +684 | +685 | +679 | 3.88×10¹⁴ |
| 900 | 3×10¹⁸ | −0.476 | +587 | +594 | +592 | +591 | +585 | 1.16×10¹⁵ |
| 900 | 10¹⁹ | −0.382 | +483 | +490 | +488 | +487 | +481 | 3.86×10¹⁵ |
| 900 | 3×10¹⁹ | −0.297 | +388 | +395 | +393 | +392 | +386 | 1.15×10¹⁶ |
| 900 | 10²⁰ | −0.201 | +283 | +289 | +289 | +287 | +281 | 3.72×10¹⁶ |
| 900 | 3×10²⁰ | −0.110 | +184 | +190 | +192 | +187 | +182 | 1.03×10¹⁷ |
| 900 | 10²¹ | +0.005 | +64 | +67 | +78 | +66 | +61 | 2.48×10¹⁷ |

With four different tenths of the k-points left out of the fit, the mean S at 300 K and 10¹⁹ holes per cm³ is +441.2, +441.2, +441.3 and +441.2.

With electrons, which are too heavy for band transport, so that these are formal values, BoltzTraP2's sums give the following, with S in μV/K:

| T (K) | Net doping per cm³ | Fermi level into the band (eV) | S xx | S yy | S zz | Mean S | Mean S in the second model | σ/τ (S/(m s)) |
| --- | --- | --- | --- | --- | --- | --- | --- | --- |
| 300 | 10¹⁷ | −0.210 | −839 | −865 | −850 | −846 | −812 | 2.23×10¹⁴ |
| 300 | 3×10¹⁷ | −0.181 | −745 | −771 | −756 | −751 | −718 | 6.69×10¹⁴ |
| 300 | 10¹⁸ | −0.150 | −641 | −667 | −652 | −648 | −614 | 2.23×10¹⁵ |
| 300 | 3×10¹⁸ | −0.122 | −546 | −572 | −557 | −553 | −520 | 6.68×10¹⁵ |
| 300 | 10¹⁹ | −0.090 | −443 | −469 | −454 | −449 | −416 | 2.22×10¹⁶ |
| 300 | 3×10¹⁹ | −0.061 | −348 | −374 | −361 | −355 | −322 | 6.56×10¹⁶ |
| 300 | 10²⁰ | −0.028 | −245 | −271 | −262 | −252 | −219 | 2.09×10¹⁷ |
| 300 | 3×10²⁰ | +0.005 | −153 | −178 | −183 | −160 | −128 | 5.52×10¹⁷ |
| 300 | 10²¹ | +0.052 | −65 | −94 | −127 | −77 | −42 | 1.20×10¹⁸ |
| 600 | 10¹⁷ | −0.475 | −923 | −959 | −947 | −944 | −912 | 1.24×10¹⁴ |
| 600 | 3×10¹⁷ | −0.418 | −829 | −864 | −852 | −850 | −818 | 3.72×10¹⁴ |
| 600 | 10¹⁸ | −0.356 | −725 | −761 | −748 | −746 | −714 | 1.24×10¹⁵ |
| 600 | 3×10¹⁸ | −0.299 | −630 | −666 | −654 | −651 | −620 | 3.71×10¹⁵ |
| 600 | 10¹⁹ | −0.237 | −527 | −562 | −550 | −548 | −516 | 1.24×10¹⁶ |
| 600 | 3×10¹⁹ | −0.180 | −432 | −468 | −456 | −453 | −422 | 3.69×10¹⁶ |
| 600 | 10²⁰ | −0.116 | −330 | −365 | −353 | −351 | −320 | 1.21×10¹⁷ |
| 600 | 3×10²⁰ | −0.056 | −238 | −273 | −261 | −260 | −230 | 3.44×10¹⁷ |
| 600 | 10²¹ | +0.019 | −146 | −180 | −162 | −171 | −145 | 9.87×10¹⁷ |
| 900 | 10¹⁷ | −0.756 | −962 | −976 | −976 | −982 | −959 | 9.72×10¹³ |
| 900 | 3×10¹⁷ | −0.671 | −873 | −903 | −883 | −895 | −873 | 2.89×10¹⁴ |
| 900 | 10¹⁸ | −0.578 | −770 | −801 | −779 | −792 | −770 | 9.61×10¹⁴ |
| 900 | 3×10¹⁸ | −0.493 | −675 | −707 | −685 | −697 | −676 | 2.88×10¹⁵ |
| 900 | 10¹⁹ | −0.399 | −572 | −603 | −581 | −594 | −572 | 9.59×10¹⁵ |
| 900 | 3×10¹⁹ | −0.314 | −477 | −509 | −486 | −499 | −478 | 2.87×10¹⁶ |
| 900 | 10²⁰ | −0.219 | −374 | −405 | −383 | −396 | −375 | 9.48×10¹⁶ |
| 900 | 3×10²⁰ | −0.131 | −281 | −311 | −288 | −303 | −283 | 2.78×10¹⁷ |
| 900 | 10²¹ | −0.026 | −181 | −210 | −184 | −203 | −187 | 8.60×10¹⁷ |

With four different tenths of the k-points left out of the fit, the mean S at 300 K and 10¹⁹ electrons per cm³ is −449.2, −449.6, −449.2 and −449.4.

### Limits

The error bar on a Seebeck coefficient from the bands alone is its largest change when a tenth of the k-points is left out of the fit. That covers the sampling alone, and not the functional or the model. U − J is 2.2 eV on Cr d, as fixed by matching HSE06's moment in this compound. The moments were started parallel, as in the lowest of the calculated orders, and the cell ended with 18.0 μB. That state is kept at every temperature. That parts the two spins' edges by over 1.2 eV for holes and 1058 meV for electrons. Once heat disorders the moments both spins would count alike, which can double a band's effective density of states and add up to (k/e) ln 2 to the size of its Seebeck coefficient. Any open shell's filling is the one in which the run settled, and wasn't compared with others. No power factor is given. Moments that heat has disordered would scatter the carriers and change their bands, which this calculation leaves out. The holes are so heavy that they may hop, and the Seebeck coefficient of a band then doesn't apply. The electrons are so heavy that they may hop, and the Seebeck coefficient of a band then doesn't apply. The bands are taken as rigid, and as they are at 0 K. Whether the crystal can be doped so far, or survives these temperatures, isn't decided here.
